# Raman spectra of a single crystal: K2Ca2Ge3F18, polymorph F3-1

The nominal charges in K2Ca2Ge3F18 are K +1, Ca +2, Ge +4 and F -1.

The modes are from r²SCAN+rVV10, and the response to a field from r²SCAN, in our DFT code.

A single crystal shows a mode's Raman tensor entry by entry. With the laser polarised along i and the analyser along j, a line's area goes as the square of the entry ij, summed over a degenerate mode's partners, times (ν₀ − ν)⁴ (n + 1)/ν, as in a powder. So turning the crystal sorts the lines by symmetry. The tensors are those calculated for the Raman spectrum, in the Cartesian axes of the relaxed cell, and are printed in its log.

The largest area is that of the mode at 644 cm⁻¹ (Ag) in the geometry xx, where the squared entry is 2.5553 Å⁴/amu. With that as 100, at 532 nm and 300 K, the areas are:

| cm⁻¹ | Symmetry | xx | yy | zz | yz | xz | xy |
| --- | --- | --- | --- | --- | --- | --- | --- |
| 44.0 | Bg | 0.0 | 0.0 | 0.0 | 0.1 | 0.0 | 0.8 |
| 47.1 | Bg | 0.0 | 0.0 | 0.0 | 0.1 | 0.0 | 3.9 |
| 47.3 | Ag | 0.0 | 9.4 | 1.5 | 0.0 | 0.4 | 0.0 |
| 56.7 | Ag | 2.4 | 0.6 | 11.3 | 0.0 | 0.2 | 0.0 |
| 64.4 | Bg | 0.0 | 0.0 | 0.0 | 0.7 | 0.0 | 0.9 |
| 70.1 | Ag | 5.3 | 3.6 | 0.0 | 0.0 | 0.2 | 0.0 |
| 76.2 | Ag | 2.1 | 7.2 | 1.4 | 0.0 | 0.6 | 0.0 |
| 82.8 | Bg | 0.0 | 0.0 | 0.0 | 0.3 | 0.0 | 0.1 |
| 84.6 | Ag | 0.3 | 2.1 | 0.1 | 0.0 | 1.2 | 0.0 |
| 94.5 | Bg | 0.0 | 0.0 | 0.0 | 0.0 | 0.0 | 0.0 |
| 99.5 | Ag | 0.1 | 0.6 | 2.9 | 0.0 | 0.0 | 0.0 |
| 102.3 | Bg | 0.0 | 0.0 | 0.0 | 0.0 | 0.0 | 0.2 |
| 110.3 | Ag | 0.1 | 0.3 | 0.7 | 0.0 | 0.1 | 0.0 |
| 111.4 | Bg | 0.0 | 0.0 | 0.0 | 0.2 | 0.0 | 0.7 |
| 117.5 | Ag | 0.1 | 0.0 | 6.6 | 0.0 | 2.1 | 0.0 |
| 121.6 | Bg | 0.0 | 0.0 | 0.0 | 0.1 | 0.0 | 0.9 |
| 131.9 | Bg | 0.0 | 0.0 | 0.0 | 0.3 | 0.0 | 0.4 |
| 132.5 | Ag | 0.0 | 0.5 | 12.0 | 0.0 | 0.3 | 0.0 |
| 138.5 | Bg | 0.0 | 0.0 | 0.0 | 1.9 | 0.0 | 0.3 |
| 141.7 | Ag | 0.2 | 0.0 | 0.2 | 0.0 | 0.7 | 0.0 |
| 148.6 | Bg | 0.0 | 0.0 | 0.0 | 0.3 | 0.0 | 1.0 |
| 149.1 | Ag | 0.0 | 3.2 | 0.0 | 0.0 | 0.1 | 0.0 |
| 159.2 | Bg | 0.0 | 0.0 | 0.0 | 0.0 | 0.0 | 0.0 |
| 159.4 | Ag | 1.0 | 0.2 | 0.0 | 0.0 | 0.1 | 0.0 |
| 203.5 | Ag | 0.1 | 0.1 | 0.0 | 0.0 | 0.1 | 0.0 |
| 211.9 | Bg | 0.0 | 0.0 | 0.0 | 0.0 | 0.0 | 0.4 |
| 213.8 | Ag | 0.7 | 0.1 | 0.7 | 0.0 | 0.1 | 0.0 |
| 214.9 | Bg | 0.0 | 0.0 | 0.0 | 0.2 | 0.0 | 0.0 |
| 219.9 | Ag | 0.1 | 0.0 | 0.1 | 0.0 | 0.3 | 0.0 |
| 226.6 | Ag | 0.2 | 0.2 | 0.9 | 0.0 | 0.2 | 0.0 |
| 234.0 | Bg | 0.0 | 0.0 | 0.0 | 0.8 | 0.0 | 0.3 |
| 243.4 | Bg | 0.0 | 0.0 | 0.0 | 0.8 | 0.0 | 0.4 |
| 256.6 | Ag | 0.0 | 0.2 | 3.9 | 0.0 | 0.0 | 0.0 |
| 259.6 | Bg | 0.0 | 0.0 | 0.0 | 0.8 | 0.0 | 0.0 |
| 267.4 | Bg | 0.0 | 0.0 | 0.0 | 0.4 | 0.0 | 1.9 |
| 280.8 | Ag | 0.1 | 0.5 | 1.8 | 0.0 | 1.1 | 0.0 |
| 305.7 | Ag | 4.2 | 1.1 | 0.9 | 0.0 | 0.0 | 0.0 |
| 308.4 | Ag | 0.6 | 7.0 | 0.2 | 0.0 | 2.7 | 0.0 |
| 308.7 | Bg | 0.0 | 0.0 | 0.0 | 0.6 | 0.0 | 3.6 |
| 313.8 | Ag | 0.2 | 7.4 | 3.9 | 0.0 | 7.0 | 0.0 |
| 319.2 | Bg | 0.0 | 0.0 | 0.0 | 2.3 | 0.0 | 2.5 |
| 321.3 | Bg | 0.0 | 0.0 | 0.0 | 0.8 | 0.0 | 0.6 |
| 324.1 | Bg | 0.0 | 0.0 | 0.0 | 13.5 | 0.0 | 2.0 |
| 327.1 | Ag | 5.3 | 7.5 | 0.0 | 0.0 | 3.3 | 0.0 |
| 333.3 | Bg | 0.0 | 0.0 | 0.0 | 1.1 | 0.0 | 0.3 |
| 335.7 | Ag | 8.7 | 5.1 | 0.8 | 0.0 | 0.0 | 0.0 |
| 348.6 | Ag | 3.2 | 0.0 | 13.2 | 0.0 | 5.7 | 0.0 |
| 352.5 | Bg | 0.0 | 0.0 | 0.0 | 0.5 | 0.0 | 6.4 |
| 365.9 | Ag | 0.1 | 3.6 | 10.4 | 0.0 | 2.3 | 0.0 |
| 367.8 | Bg | 0.0 | 0.0 | 0.0 | 4.5 | 0.0 | 0.4 |
| 372.8 | Ag | 0.4 | 4.0 | 0.7 | 0.0 | 1.1 | 0.0 |
| 383.2 | Bg | 0.0 | 0.0 | 0.0 | 3.5 | 0.0 | 9.0 |
| 387.2 | Ag | 0.6 | 1.0 | 10.9 | 0.0 | 2.1 | 0.0 |
| 412.4 | Bg | 0.0 | 0.0 | 0.0 | 0.0 | 0.0 | 0.9 |
| 460.9 | Bg | 0.0 | 0.0 | 0.0 | 1.3 | 0.0 | 1.4 |
| 464.3 | Ag | 0.1 | 0.0 | 7.3 | 0.0 | 10.3 | 0.0 |
| 485.6 | Ag | 0.0 | 0.0 | 3.9 | 0.0 | 0.0 | 0.0 |
| 487.8 | Bg | 0.0 | 0.0 | 0.0 | 7.8 | 0.0 | 24.1 |
| 493.3 | Ag | 0.0 | 10.5 | 1.4 | 0.0 | 6.4 | 0.0 |
| 495.1 | Bg | 0.0 | 0.0 | 0.0 | 0.4 | 0.0 | 1.7 |
| 505.9 | Ag | 0.9 | 1.3 | 2.8 | 0.0 | 2.6 | 0.0 |
| 506.7 | Bg | 0.0 | 0.0 | 0.0 | 0.2 | 0.0 | 2.1 |
| 575.3 | Ag | 11.1 | 21.8 | 26.1 | 0.0 | 2.7 | 0.0 |
| 575.8 | Bg | 0.0 | 0.0 | 0.0 | 0.0 | 0.0 | 0.0 |
| 599.3 | Ag | 1.0 | 1.7 | 2.5 | 0.0 | 0.5 | 0.0 |
| 631.0 | Ag | 0.0 | 0.0 | 0.6 | 0.0 | 2.6 | 0.0 |
| 634.5 | Bg | 0.0 | 0.0 | 0.0 | 0.4 | 0.0 | 0.2 |
| 635.5 | Ag | 95.1 | 68.1 | 96.1 | 0.0 | 0.0 | 0.0 |
| 639.5 | Bg | 0.0 | 0.0 | 0.0 | 0.8 | 0.0 | 0.5 |
| 644.3 | Ag | 100.0 | 98.6 | 66.6 | 0.0 | 0.2 | 0.0 |
| 651.5 | Bg | 0.0 | 0.0 | 0.0 | 0.2 | 0.0 | 1.9 |
| 660.4 | Bg | 0.0 | 0.0 | 0.0 | 3.2 | 0.0 | 0.1 |

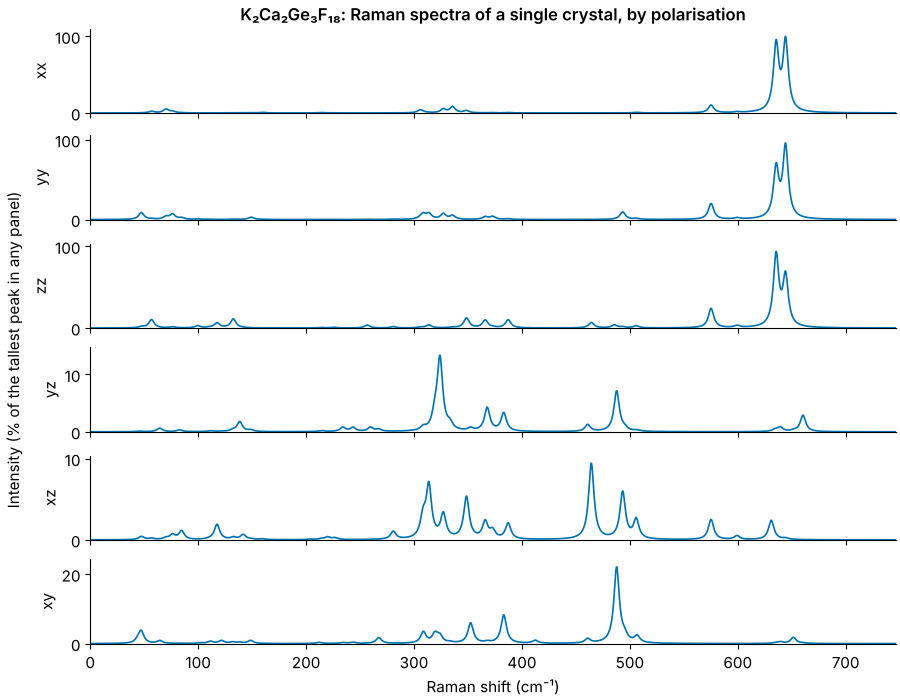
The Raman spectra of a single crystal of polymorph F3-1 of K2Ca2Ge3F18 at 532 nm and 300 K, with resonance left out. Each panel's two letters are the Cartesian axes along which the incoming and the scattered light are polarised, and each has its own scale. Lines are drawn 6 cm⁻¹ wide.
